# Infrared spectrum and reflectivity: K3RbV8Ag3AuO24, polymorph F1

The nominal charges in K3RbV8Ag3AuO24 are K +1, Rb +1, V +5, Ag +1, Au +1 and O -2.

Polymorph F1 of K3RbV8Ag3AuO24 has several orderings, and each that is calculated stands for those nearest to it. At 300 K, ordering F1-1 (C2) stands for 91% of the polymorph. Orderings that stand for the other 9% weren't taken further.

## The lines

A vibration absorbs infrared light if it moves charge. Its dipole p is the sum over the atoms of the Born charge times the mass-weighted eigenvector over the root of the mass. The modes are from r²SCAN+rVV10 and the Born charges from r²SCAN, both in our DFT code. A line's strength, averaged over directions, is 974.88 |p|² in km/mol of cells, with p in e/√amu. For the strongest, at 673 cm⁻¹ (B), that is 974.88 × 13.22470 = 12892.5 km/mol, and the cell holds one formula unit.

| cm⁻¹ | µm | Symmetry | Strength (km/mol per formula unit) | Share of all (%) | Share along x, y, z (%) | Kinetic energy and motion |
| --- | --- | --- | --- | --- | --- | --- |
| 30.8 | 324.5 | B (⊥ b) | 0.191 | 0.0 | 93 0 7 | Ag 45%, O 21% |
| 33.1 | 301.8 | A (∥ b) | 0.0008 | 0.0 | 0 100 0 | Ag 61%, O 21% |
| 39.4 | 253.5 | B (⊥ b) | 0.451 | 0.0 | 100 0 0 | Ag 35%, O 21% |
| 41.0 | 244.0 | B (⊥ b) | 9.40 | 0.0 | 66 0 34 | Rb 44%, O 21%, V 17% |
| 46.0 | 217.3 | A (∥ b) | 4.71 | 0.0 | 0 100 0 | Ag 29%, O 21%, K 19% |
| 52.4 | 190.7 | B (⊥ b) | 16.1 | 0.1 | 74 0 26 | K 37%, O 26%, Ag 17% |
| 55.6 | 179.9 | B (⊥ b) | 0.295 | 0.0 | 2 0 98 | Ag 33%, O 23%, Au 23% |
| 60.7 | 164.7 | B (⊥ b) | 11.5 | 0.0 | 1 0 99 | O 32%, Ag 28%, V 23% |
| 62.5 | 159.9 | A (∥ b) | 0.606 | 0.0 | 0 100 0 | Ag 32%, Au 24%, O 17% |
| 63.5 | 157.6 | A (∥ b) | 1.15 | 0.0 | 0 100 0 | Ag 67%, O 19% |
| 68.3 | 146.4 | A (∥ b) | 0.558 | 0.0 | 0 100 0 | O 32%, V 29%, K 18% |
| 70.3 | 142.2 | B (⊥ b) | 0.362 | 0.0 | 100 0 0 | Au 37%, Ag 25%, O 17% |
| 72.7 | 137.5 | B (⊥ b) | 16.4 | 0.1 | 1 0 99 | Ag 56% |
| 76.1 | 131.5 | A (∥ b) | 3.44 | 0.0 | 0 100 0 | V 45%, O 40% |
| 77.9 | 128.3 | A (∥ b) | 8.83 | 0.0 | 0 100 0 | O 27%, Ag 26%, Rb 22% |
| 80.5 | 124.1 | B (⊥ b) | 12.8 | 0.0 | 1 0 99 | Ag 63% |
| 80.7 | 123.9 | A (∥ b) | 4.62 | 0.0 | 0 100 0 | Ag 31%, O 29%, V 21% |
| 91.0 | 109.9 | A (∥ b) | 0.257 | 0.0 | 0 100 0 | O 25%, K 24%, V 20% |
| 91.5 | 109.3 | B (⊥ b) | 1.70 | 0.0 | 84 0 16 | Rb 37%, O 18%, K 18% |
| 94.2 | 106.1 | B (⊥ b) | 4.18 | 0.0 | 2 0 98 | Rb 28%, Ag 20%, O 18% |
| 101.9 | 98.2 | A (∥ b) | 0.177 | 0.0 | 0 100 0 | O 45%, V 21%, Ag 18% |
| 105.4 | 94.9 | B (⊥ b) | 2.24 | 0.0 | 20 0 80 | O 34%, K 32% |
| 114.0 | 87.8 | B (⊥ b) | 15.5 | 0.1 | 27 0 73 | K 36%, O 29%, V 18% |
| 115.4 | 86.6 | B (⊥ b) | 41.8 | 0.1 | 14 0 86 | K 48%, O 18%, V 16% |
| 116.9 | 85.5 | A (∥ b) | 1.50 | 0.0 | 0 100 0 | O 53%, K 35% |
| 121.4 | 82.4 | A (∥ b) | 0.117 | 0.0 | 0 100 0 | O 48%, V 30% |
| 127.7 | 78.3 | B (⊥ b) | 10.3 | 0.0 | 98 0 2 | O 49%, K 25%, V 19% |
| 132.9 | 75.3 | A (∥ b) | 20.5 | 0.1 | 0 100 0 | O 57%, K 15% |
| 132.9 | 75.3 | B (⊥ b) | 107 | 0.4 | 1 0 99 | O 54%, K 28% |
| 141.1 | 70.9 | B (⊥ b) | 242 | 0.8 | 77 0 23 | O 45%, K 24% |
| 142.8 | 70.0 | A (∥ b) | 0.0046 | 0.0 | 0 100 0 | O 65%, K 18% |
| 147.8 | 67.7 | A (∥ b) | 66.2 | 0.2 | 0 100 0 | K 33%, O 29%, Rb 16% |
| 149.3 | 67.0 | B (⊥ b) | 15.3 | 0.1 | 12 0 88 | K 40%, O 29% |
| 156.5 | 63.9 | B (⊥ b) | 144 | 0.5 | 98 0 2 | O 45%, V 22% |
| 160.9 | 62.2 | A (∥ b) | 8.73 | 0.0 | 0 100 0 | O 46%, K 30%, V 15% |
| 165.2 | 60.5 | A (∥ b) | 18.5 | 0.1 | 0 100 0 | O 45%, V 19%, K 17% |
| 166.3 | 60.1 | B (⊥ b) | 3.92 | 0.0 | 1 0 99 | O 52%, V 20% |
| 168.4 | 59.4 | A (∥ b) | 9.10 | 0.0 | 0 100 0 | O 51%, V 24%, K 17% |
| 171.4 | 58.3 | B (⊥ b) | 26.3 | 0.1 | 94 0 6 | O 45%, K 25%, V 23% |
| 173.0 | 57.8 | B (⊥ b) | 29.2 | 0.1 | 100 0 0 | O 56%, K 20% |
| 174.4 | 57.3 | A (∥ b) | 0.500 | 0.0 | 0 100 0 | O 54%, K 24% |
| 181.8 | 55.0 | A (∥ b) | 101 | 0.3 | 0 100 0 | O 63%, K 18% |
| 191.6 | 52.2 | B (⊥ b) | 16.2 | 0.1 | 5 0 95 | O 72% |
| 193.7 | 51.6 | B (⊥ b) | 4.23 | 0.0 | 72 0 28 | O 60%, V 19% |
| 193.9 | 51.6 | A (∥ b) | 2.36 | 0.0 | 0 100 0 | O 62%, V 22% |
| 197.4 | 50.7 | B (⊥ b) | 0.306 | 0.0 | 84 0 16 | O 60%, V 27% |
| 197.7 | 50.6 | A (∥ b) | 0.0167 | 0.0 | 0 100 0 | O 63%, K 16% |
| 207.6 | 48.2 | A (∥ b) | 0.328 | 0.0 | 0 100 0 | O 73%, V 18% |
| 210.8 | 47.4 | A (∥ b) | 3.01 | 0.0 | 0 100 0 | O 70%, K 16% |
| 214.1 | 46.7 | B (⊥ b) | 3.87 | 0.0 | 94 0 6 | O 65%, V 27% |
| 215.6 | 46.4 | B (⊥ b) | 3.24 | 0.0 | 89 0 11 | O 56%, V 34% |
| 218.4 | 45.8 | A (∥ b) | 11.5 | 0.0 | 0 100 0 | O 66%, V 28% |
| 225.6 | 44.3 | A (∥ b) | 0.757 | 0.0 | 0 100 0 | O 69%, V 19% |
| 226.9 | 44.1 | B (⊥ b) | 3.53 | 0.0 | 86 0 14 | O 76%, V 17% |
| 230.1 | 43.5 | B (⊥ b) | 12.2 | 0.0 | 9 0 91 | O 69%, V 24% |
| 230.7 | 43.3 | A (∥ b) | 1.92 | 0.0 | 0 100 0 | O 87% |
| 235.3 | 42.5 | B (⊥ b) | 8.44 | 0.0 | 30 0 70 | O 78%, V 17% |
| 239.3 | 41.8 | B (⊥ b) | 20.1 | 0.1 | 1 0 99 | O 75%, V 19% |
| 241.4 | 41.4 | A (∥ b) | 1.18 | 0.0 | 0 100 0 | O 69%, V 28% |
| 250.8 | 39.9 | A (∥ b) | 18.1 | 0.1 | 0 100 0 | O 57%, V 35% |
| 255.4 | 39.2 | B (⊥ b) | 22.3 | 0.1 | 2 0 98 | O 91% |
| 272.7 | 36.7 | A (∥ b) | 0.496 | 0.0 | 0 100 0 | O 83%, V 17% |
| 274.3 | 36.5 | B (⊥ b) | 2.24 | 0.0 | 0 0 100 | O 82%, V 16% |
| 282.6 | 35.4 | B (⊥ b) | 2.58 | 0.0 | 18 0 82 | O 85% |
| 286.9 | 34.8 | A (∥ b) | 0.801 | 0.0 | 0 100 0 | O 89% |
| 288.4 | 34.7 | B (⊥ b) | 15.3 | 0.1 | 17 0 83 | O 89% |
| 301.3 | 33.2 | A (∥ b) | 12.4 | 0.0 | 0 100 0 | O 84%, V 16% |
| 310.9 | 32.2 | B (⊥ b) | 501 | 1.7 | 0 0 100 | O 79%, V 20% |
| 321.7 | 31.1 | A (∥ b) | 15.7 | 0.1 | 0 100 0 | O 80%, V 19% |
| 324.2 | 30.8 | B (⊥ b) | 1.02 | 0.0 | 74 0 26 | O 93% |
| 330.6 | 30.2 | B (⊥ b) | 3.90 | 0.0 | 25 0 75 | O 83%, V 17% |
| 331.9 | 30.1 | A (∥ b) | 32.0 | 0.1 | 0 100 0 | O 84%, V 16% |
| 339.4 | 29.5 | B (⊥ b) | 0.711 | 0.0 | 26 0 74 | O 90% |
| 346.4 | 28.9 | A (∥ b) | 0.247 | 0.0 | 0 100 0 | O 83%, V 17% |
| 350.2 | 28.6 | A (∥ b) | 16.1 | 0.1 | 0 100 0 | O 94% |
| 350.9 | 28.5 | B (⊥ b) | 6.79 | 0.0 | 57 0 43 | O 93% |
| 353.7 | 28.3 | A (∥ b) | 40.4 | 0.1 | 0 100 0 | O 90% |
| 355.6 | 28.1 | B (⊥ b) | 33.8 | 0.1 | 0 0 100 | O 80%, V 20% |
| 361.0 | 27.7 | A (∥ b) | 57.8 | 0.2 | 0 100 0 | O 79%, V 20% |
| 364.8 | 27.4 | B (⊥ b) | 0.786 | 0.0 | 35 0 65 | O 86% |
| 373.9 | 26.7 | A (∥ b) | 13.9 | 0.0 | 0 100 0 | O 91% |
| 376.4 | 26.6 | A (∥ b) | 155 | 0.5 | 0 100 0 | O 86% |
| 378.8 | 26.4 | B (⊥ b) | 6.24 | 0.0 | 2 0 98 | O 90% |
| 481.9 | 20.7 | B (⊥ b) | 31.6 | 0.1 | 89 0 11 | O 73%, V 24% |
| 498.1 | 20.1 | A (∥ b) | 32.3 | 0.1 | 0 100 0 | O 82%, V 18% |
| 510.9 | 19.6 | B (⊥ b) | 227 | 0.8 | 89 0 11 | O 64%, V 34% |
| 519.7 | 19.2 | A (∥ b) | 0.353 | 0.0 | 0 100 0 | O 51%, V 49% |
| 530.3 | 18.9 | B (⊥ b) | 78.2 | 0.3 | 21 0 79 | O 54%, V 45% |
| 533.2 | 18.8 | A (∥ b) | 4.84 | 0.0 | 0 100 0 | O 69%, V 31% |
| 540.7 | 18.5 | B (⊥ b) | 135 | 0.5 | 99 0 1 | O 71%, V 23% |
| 540.9 | 18.5 | A (∥ b) | 16.8 | 0.1 | 0 100 0 | O 59%, V 41% |
| 544.6 | 18.4 | A (∥ b) | 20.9 | 0.1 | 0 100 0 | V 55%, O 45% |
| 560.5 | 17.8 | B (⊥ b) | 43.8 | 0.2 | 3 0 97 | V 65%, O 35% |
| 671.8 | 14.9 | A (∥ b) | 0.179 | 0.0 | 0 100 0 | O 79%, V 21%; stretches V–O |
| 672.9 | 14.9 | B (⊥ b) | 12892 | 44.5 | 3 0 97 | O 80%, V 20%; stretches V–O |
| 751.1 | 13.3 | B (⊥ b) | 213 | 0.7 | 97 0 3 | O 74%, V 26%; stretches V–O |
| 761.0 | 13.1 | A (∥ b) | 56.1 | 0.2 | 0 100 0 | O 77%, V 23%; stretches V–O |
| 793.8 | 12.6 | A (∥ b) | 3237 | 11.2 | 0 100 0 | O 72%, V 28%; stretches V–O |
| 807.6 | 12.4 | B (⊥ b) | 116 | 0.4 | 92 0 8 | O 73%, V 27%; stretches V–O |
| 819.1 | 12.2 | A (∥ b) | 1307 | 4.5 | 0 100 0 | O 78%, V 22%; stretches V–O |
| 826.4 | 12.1 | B (⊥ b) | 27.6 | 0.1 | 100 0 0 | O 78%, V 22%; stretches V–O |
| 836.5 | 12.0 | A (∥ b) | 232 | 0.8 | 0 100 0 | O 83%, V 17%; stretches V–O |
| 839.2 | 11.9 | B (⊥ b) | 133 | 0.5 | 83 0 17 | O 82%, V 18%; stretches V–O |
| 907.4 | 11.0 | B (⊥ b) | 425 | 1.5 | 94 0 6 | O 78%, V 22%; stretches V–O |
| 908.0 | 11.0 | A (∥ b) | 34.2 | 0.1 | 0 100 0 | O 77%, V 23%; stretches V–O |
| 911.3 | 11.0 | B (⊥ b) | 2622 | 9.0 | 94 0 6 | O 71%, V 29%; stretches V–O |
| 915.0 | 10.9 | A (∥ b) | 15.3 | 0.1 | 0 100 0 | O 73%, V 27%; stretches V–O |
| 924.3 | 10.8 | B (⊥ b) | 4.97 | 0.0 | 3 0 97 | O 78%, V 22%; stretches V–O |
| 926.1 | 10.8 | B (⊥ b) | 250 | 0.9 | 100 0 0 | O 70%, V 30%; stretches V–O |
| 926.4 | 10.8 | A (∥ b) | 1236 | 4.3 | 0 100 0 | O 79%, V 21%; stretches V–O |
| 932.1 | 10.7 | A (∥ b) | 741 | 2.6 | 0 100 0 | O 70%, V 30%; stretches V–O |
| 936.8 | 10.7 | A (∥ b) | 179 | 0.6 | 0 100 0 | O 79%, V 21%; stretches V–O |
| 942.5 | 10.6 | B (⊥ b) | 889 | 3.1 | 85 0 15 | O 76%, V 24%; stretches V–O |
| 944.8 | 10.6 | B (⊥ b) | 135 | 0.5 | 99 0 1 | O 82%, V 18%; stretches V–O |
| 948.7 | 10.5 | A (∥ b) | 104 | 0.4 | 0 100 0 | O 79%, V 21%; stretches V–O |
| 965.1 | 10.4 | B (⊥ b) | 1385 | 4.8 | 97 0 3 | O 75%, V 25%; stretches V–O |
| 982.2 | 10.2 | A (∥ b) | 157 | 0.5 | 0 100 0 | O 76%, V 24%; stretches V–O |

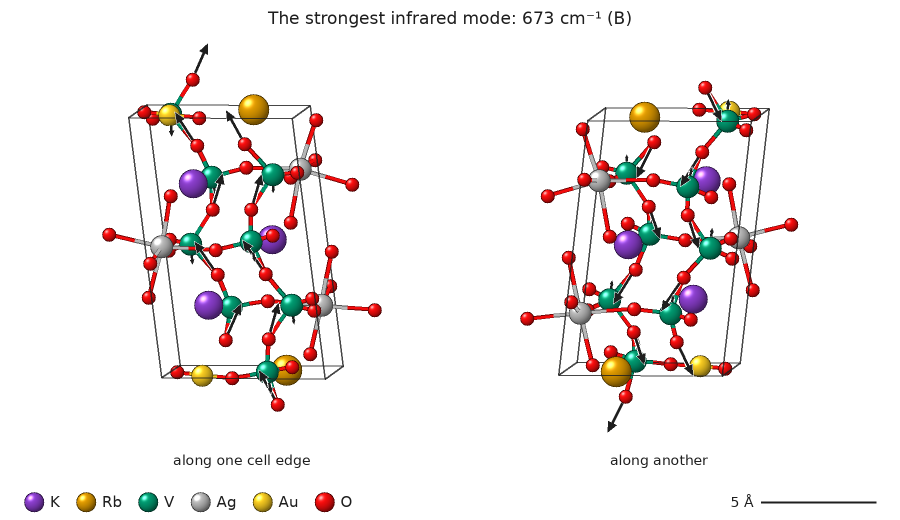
The strongest infrared mode of ordering F1-1 (C2), at 673 cm⁻¹ (B). Its kinetic energy and motion: O 80%, V 20%; stretches V–O. The arrows give the atoms' displacements, much enlarged and seen along two edges of the cell. Those under 15% of the largest are left out.

## The spectrum

A line's oscillator tensor is S(αβ) = 4π(e²/4πε₀) p(α) p(β)/V, with e²/4πε₀ = 14.400 eV Å and V = 593.33 Å³, times 521.47² to put it in cm⁻². With ε∞, from the permittivity's run, in the last row:

| cm⁻¹ | S xx | yy | zz | yz | xz | xy |
| --- | --- | --- | --- | --- | --- | --- |
| 30.8 | 15 | 0 | 1 | 0 | -4 | 0 |
| 33.1 | 0 | 0 | 0 | 0 | 0 | 0 |
| 39.4 | 38 | 0 | 0 | 0 | -1 | 0 |
| 41.0 | 528 | 0 | 272 | 0 | -379 | 0 |
| 46.0 | 0 | 401 | 0 | 0 | 0 | 0 |
| 52.4 | 1008 | 0 | 362 | 0 | -604 | 0 |
| 55.6 | 1 | 0 | 25 | 0 | -4 | 0 |
| 60.7 | 13 | 0 | 968 | 0 | -114 | 0 |
| 62.5 | 0 | 52 | 0 | 0 | 0 | 0 |
| 63.5 | 0 | 98 | 0 | 0 | 0 | 0 |
| 68.3 | 0 | 47 | 0 | 0 | 0 | 0 |
| 70.3 | 31 | 0 | 0 | 0 | 0 | 0 |
| 72.7 | 20 | 0 | 1378 | 0 | -164 | 0 |
| 76.1 | 0 | 292 | 0 | 0 | 0 | 0 |
| 77.9 | 0 | 751 | 0 | 0 | 0 | 0 |
| 80.5 | 14 | 0 | 1075 | 0 | -124 | 0 |
| 80.7 | 0 | 393 | 0 | 0 | 0 | 0 |
| 91.0 | 0 | 22 | 0 | 0 | 0 | 0 |
| 91.5 | 122 | 0 | 23 | 0 | 53 | 0 |
| 94.2 | 6 | 0 | 350 | 0 | -46 | 0 |
| 101.9 | 0 | 15 | 0 | 0 | 0 | 0 |
| 105.4 | 39 | 0 | 152 | 0 | -77 | 0 |
| 114.0 | 352 | 0 | 968 | 0 | -583 | 0 |
| 115.4 | 498 | 0 | 3056 | 0 | -1234 | 0 |
| 116.9 | 0 | 127 | 0 | 0 | 0 | 0 |
| 121.4 | 0 | 10 | 0 | 0 | 0 | 0 |
| 127.7 | 862 | 0 | 17 | 0 | -121 | 0 |
| 132.9 | 0 | 1747 | 0 | 0 | 0 | 0 |
| 132.9 | 102 | 0 | 8998 | 0 | -959 | 0 |
| 141.1 | 15894 | 0 | 4672 | 0 | 8617 | 0 |
| 142.8 | 0 | 0 | 0 | 0 | 0 | 0 |
| 147.8 | 0 | 5627 | 0 | 0 | 0 | 0 |
| 149.3 | 152 | 0 | 1149 | 0 | -418 | 0 |
| 156.5 | 12047 | 0 | 199 | 0 | 1548 | 0 |
| 160.9 | 0 | 742 | 0 | 0 | 0 | 0 |
| 165.2 | 0 | 1575 | 0 | 0 | 0 | 0 |
| 166.3 | 3 | 0 | 330 | 0 | -32 | 0 |
| 168.4 | 0 | 774 | 0 | 0 | 0 | 0 |
| 171.4 | 2099 | 0 | 140 | 0 | 542 | 0 |
| 173.0 | 2479 | 0 | 4 | 0 | 99 | 0 |
| 174.4 | 0 | 43 | 0 | 0 | 0 | 0 |
| 181.8 | 0 | 8591 | 0 | 0 | 0 | 0 |
| 191.6 | 63 | 0 | 1314 | 0 | 287 | 0 |
| 193.7 | 259 | 0 | 100 | 0 | -161 | 0 |
| 193.9 | 0 | 200 | 0 | 0 | 0 | 0 |
| 197.4 | 22 | 0 | 4 | 0 | 10 | 0 |
| 197.7 | 0 | 1 | 0 | 0 | 0 | 0 |
| 207.6 | 0 | 28 | 0 | 0 | 0 | 0 |
| 210.8 | 0 | 256 | 0 | 0 | 0 | 0 |
| 214.1 | 310 | 0 | 19 | 0 | -76 | 0 |
| 215.6 | 247 | 0 | 29 | 0 | 85 | 0 |
| 218.4 | 0 | 975 | 0 | 0 | 0 | 0 |
| 225.6 | 0 | 64 | 0 | 0 | 0 | 0 |
| 226.9 | 258 | 0 | 43 | 0 | -105 | 0 |
| 230.1 | 96 | 0 | 944 | 0 | 302 | 0 |
| 230.7 | 0 | 163 | 0 | 0 | 0 | 0 |
| 235.3 | 217 | 0 | 501 | 0 | -330 | 0 |
| 239.3 | 21 | 0 | 1693 | 0 | -187 | 0 |
| 241.4 | 0 | 100 | 0 | 0 | 0 | 0 |
| 250.8 | 0 | 1540 | 0 | 0 | 0 | 0 |
| 255.4 | 45 | 0 | 1853 | 0 | -289 | 0 |
| 272.7 | 0 | 42 | 0 | 0 | 0 | 0 |
| 274.3 | 0 | 0 | 191 | 0 | 2 | 0 |
| 282.6 | 39 | 0 | 181 | 0 | 84 | 0 |
| 286.9 | 0 | 68 | 0 | 0 | 0 | 0 |
| 288.4 | 220 | 0 | 1083 | 0 | -488 | 0 |
| 301.3 | 0 | 1052 | 0 | 0 | 0 | 0 |
| 310.9 | 20 | 0 | 42638 | 0 | -918 | 0 |
| 321.7 | 0 | 1337 | 0 | 0 | 0 | 0 |
| 324.2 | 64 | 0 | 22 | 0 | -38 | 0 |
| 330.6 | 85 | 0 | 247 | 0 | 145 | 0 |
| 331.9 | 0 | 2718 | 0 | 0 | 0 | 0 |
| 339.4 | 16 | 0 | 45 | 0 | 27 | 0 |
| 346.4 | 0 | 21 | 0 | 0 | 0 | 0 |
| 350.2 | 0 | 1367 | 0 | 0 | 0 | 0 |
| 350.9 | 326 | 0 | 251 | 0 | 286 | 0 |
| 353.7 | 0 | 3434 | 0 | 0 | 0 | 0 |
| 355.6 | 12 | 0 | 2860 | 0 | 189 | 0 |
| 361.0 | 0 | 4916 | 0 | 0 | 0 | 0 |
| 364.8 | 23 | 0 | 44 | 0 | 32 | 0 |
| 373.9 | 0 | 1180 | 0 | 0 | 0 | 0 |
| 376.4 | 0 | 13221 | 0 | 0 | 0 | 0 |
| 378.8 | 13 | 0 | 518 | 0 | -82 | 0 |
| 481.9 | 2394 | 0 | 290 | 0 | 834 | 0 |
| 498.1 | 0 | 2750 | 0 | 0 | 0 | 0 |
| 510.9 | 17151 | 0 | 2137 | 0 | 6055 | 0 |
| 519.7 | 0 | 30 | 0 | 0 | 0 | 0 |
| 530.3 | 1378 | 0 | 5274 | 0 | -2696 | 0 |
| 533.2 | 0 | 412 | 0 | 0 | 0 | 0 |
| 540.7 | 11366 | 0 | 87 | 0 | 994 | 0 |
| 540.9 | 0 | 1430 | 0 | 0 | 0 | 0 |
| 544.6 | 0 | 1778 | 0 | 0 | 0 | 0 |
| 560.5 | 99 | 0 | 3624 | 0 | 599 | 0 |
| 671.8 | 0 | 15 | 0 | 0 | 0 | 0 |
| 672.9 | 35064 | 0 | 1061697 | 0 | -192943 | 0 |
| 751.1 | 17652 | 0 | 471 | 0 | 2882 | 0 |
| 761.0 | 0 | 4771 | 0 | 0 | 0 | 0 |
| 793.8 | 0 | 275355 | 0 | 0 | 0 | 0 |
| 807.6 | 9086 | 0 | 780 | 0 | 2662 | 0 |
| 819.1 | 0 | 111151 | 0 | 0 | 0 | 0 |
| 826.4 | 2349 | 0 | 0 | 0 | 2 | 0 |
| 836.5 | 0 | 19744 | 0 | 0 | 0 | 0 |
| 839.2 | 9421 | 0 | 1909 | 0 | 4241 | 0 |
| 907.4 | 33962 | 0 | 2206 | 0 | 8655 | 0 |
| 908.0 | 0 | 2913 | 0 | 0 | 0 | 0 |
| 911.3 | 210383 | 0 | 12703 | 0 | 51696 | 0 |
| 915.0 | 0 | 1300 | 0 | 0 | 0 | 0 |
| 924.3 | 13 | 0 | 410 | 0 | 72 | 0 |
| 926.1 | 21193 | 0 | 57 | 0 | 1100 | 0 |
| 926.4 | 0 | 105171 | 0 | 0 | 0 | 0 |
| 932.1 | 0 | 63047 | 0 | 0 | 0 | 0 |
| 936.8 | 0 | 15212 | 0 | 0 | 0 | 0 |
| 942.5 | 63886 | 0 | 11702 | 0 | 27342 | 0 |
| 944.8 | 11282 | 0 | 169 | 0 | -1379 | 0 |
| 948.7 | 0 | 8820 | 0 | 0 | 0 | 0 |
| 965.1 | 114842 | 0 | 3018 | 0 | 18618 | 0 |
| 982.2 | 0 | 13320 | 0 | 0 | 0 | 0 |
| ε∞ | 4.380 | 4.151 | 4.101 | 0.000 | 0.264 | 0.000 |

Each line is a damped oscillator, which adds S/(ω₀² − ω² − iγω) to ε∞. A harmonic calculation gives no γ, so for drawing and tabulating the curves it is set to 3 cm⁻¹ plus 2% of ω₀, which is a setting and not a result. The peaks' heights rest on that, and their areas don't. With the complex index N = √ε, the reflectivity at normal incidence is |(N − 1)/(N + 1)|² and the absorption coefficient is 4πω Im N, with ω in cm⁻¹. Where a line is strong enough for its longitudinal frequency to lie well above it compared with the damping, the real part of the permittivity along its polarisation is negative over much of the range between the two, so light of that polarisation is strongly reflected there (a reststrahlen band), with a peak reflectivity that depends on the assumed damping. The permittivity has off-diagonal entries, which mix the polarisations, so these curves from its diagonal are approximate.

| cm⁻¹ | ε xx (real, imaginary) | ε yy (real, imaginary) | ε zz (real, imaginary) | Reflectivity along x, y, z (%) | Mean absorption (cm⁻¹) |
| --- | --- | --- | --- | --- | --- |
| 15 | 7.65, 0.03 | 6.61, 0.01 | 9.41, 0.03 | 22.0 19.3 25.8 | 0.868 |
| 30 | 8.21, 0.27 | 6.79, 0.05 | 9.81, 0.12 | 23.3 19.8 26.6 | 9.60 |
| 45 | 7.00, 1.00 | 7.55, 1.82 | 9.62, 0.57 | 20.7 22.6 26.3 | 115 |
| 60 | 5.81, 0.44 | 6.85, 0.32 | 10.48, 3.79 | 17.2 20.0 29.7 | 183 |
| 75 | 6.87, 0.17 | 7.88, 1.73 | 7.39, 2.66 | 20.1 23.2 23.2 | 258 |
| 90 | 7.65, 0.35 | 5.70, 0.25 | 8.46, 0.65 | 22.0 16.8 23.9 | 85.8 |
| 105 | 8.48, 0.38 | 6.43, 0.14 | 10.23, 0.99 | 23.9 18.9 27.6 | 109 |
| 120 | 9.31, 0.92 | 7.06, 0.33 | 7.83, 2.25 | 25.8 20.6 23.6 | 307 |
| 135 | 14.63, 4.22 | 6.56, 1.88 | 3.26, 8.86 | 35.5 20.4 34.9 | 1509 |
| 150 | 5.02, 4.43 | 3.44, 4.36 | 3.30, 2.21 | 22.8 21.4 13.2 | 1586 |
| 165 | 0.62, 2.44 | 5.78, 2.61 | 5.49, 0.62 | 16.8 19.7 16.3 | 1131 |
| 180 | 0.99, 0.97 | 7.32, 5.74 | 6.34, 0.27 | 4.5 28.2 18.6 | 1126 |
| 195 | 2.83, 0.45 | 3.21, 0.67 | 6.16, 0.70 | 6.8 8.6 18.3 | 375 |
| 210 | 3.74, 0.27 | 4.49, 0.44 | 7.01, 0.19 | 10.2 13.0 20.4 | 184 |
| 225 | 3.97, 0.27 | 4.48, 0.32 | 7.77, 0.44 | 11.1 12.9 22.3 | 211 |
| 240 | 4.07, 0.14 | 4.98, 0.24 | 7.20, 1.24 | 11.4 14.6 21.3 | 320 |
| 255 | 4.36, 0.08 | 4.60, 0.43 | 7.63, 1.13 | 12.4 13.4 22.3 | 345 |
| 270 | 4.54, 0.05 | 5.07, 0.11 | 8.14, 0.39 | 13.1 14.8 23.2 | 119 |
| 285 | 4.69, 0.10 | 5.37, 0.13 | 9.35, 0.88 | 13.6 15.8 25.8 | 232 |
| 300 | 4.74, 0.04 | 5.62, 0.47 | 12.03, 2.41 | 13.7 16.6 31.1 | 571 |
| 315 | 4.85, 0.04 | 5.86, 0.34 | -0.45, 8.29 | 14.1 17.3 40.3 | 2865 |
| 330 | 4.93, 0.07 | 5.92, 1.03 | 3.79, 1.00 | 14.4 17.9 11.2 | 662 |
| 345 | 5.02, 0.07 | 6.23, 0.81 | 5.50, 0.53 | 14.7 18.6 16.3 | 419 |
| 360 | 5.02, 0.05 | 5.55, 2.14 | 5.50, 0.69 | 14.6 18.3 16.4 | 913 |
| 375 | 5.10, 0.04 | 4.99, 3.68 | 6.22, 0.30 | 14.9 20.7 18.3 | 1328 |
| 390 | 5.18, 0.03 | 3.45, 0.56 | 6.56, 0.18 | 15.2 9.3 19.2 | 312 |
| 405 | 5.26, 0.04 | 4.21, 0.18 | 6.94, 0.14 | 15.4 11.9 20.2 | 133 |
| 420 | 5.35, 0.04 | 4.56, 0.10 | 7.26, 0.14 | 15.7 13.1 21.0 | 103 |
| 435 | 5.46, 0.05 | 4.77, 0.07 | 7.58, 0.15 | 16.0 13.8 21.8 | 99.4 |
| 450 | 5.59, 0.07 | 4.94, 0.06 | 7.90, 0.16 | 16.5 14.4 22.6 | 111 |
| 465 | 5.80, 0.14 | 5.09, 0.07 | 8.25, 0.19 | 17.1 14.9 23.4 | 147 |
| 480 | 6.02, 0.52 | 5.25, 0.10 | 8.63, 0.26 | 17.8 15.4 24.2 | 344 |
| 495 | 6.25, 0.51 | 5.39, 0.40 | 9.08, 0.30 | 18.5 15.9 25.2 | 496 |
| 510 | 5.93, 2.63 | 5.17, 0.17 | 9.56, 0.65 | 20.1 15.1 26.2 | 1429 |
| 525 | 4.96, 0.86 | 5.40, 0.15 | 10.07, 0.84 | 14.9 15.9 27.2 | 786 |
| 540 | 4.87, 1.73 | 5.45, 0.44 | 10.10, 0.69 | 15.9 16.1 27.2 | 1332 |
| 555 | 4.41, 0.41 | 5.26, 0.17 | 11.12, 0.82 | 12.7 15.4 29.1 | 597 |
| 570 | 4.85, 0.17 | 5.45, 0.09 | 11.74, 0.80 | 14.1 16.0 30.1 | 417 |
| 585 | 5.11, 0.12 | 5.60, 0.08 | 13.17, 0.89 | 15.0 16.5 32.3 | 404 |
| 600 | 5.32, 0.11 | 5.74, 0.08 | 15.05, 1.23 | 15.6 16.9 34.9 | 502 |
| 615 | 5.53, 0.12 | 5.88, 0.09 | 17.77, 1.92 | 16.3 17.3 38.2 | 701 |
| 630 | 5.78, 0.17 | 6.04, 0.10 | 22.20, 3.43 | 17.0 17.8 42.6 | 1106 |
| 645 | 6.15, 0.31 | 6.22, 0.12 | 30.53, 7.72 | 18.1 18.3 48.9 | 2109 |
| 660 | 6.84, 0.99 | 6.43, 0.14 | 48.06, 27.96 | 20.3 18.9 59.4 | 5968 |
| 675 | 4.73, 3.03 | 6.68, 0.18 | -19.16, 89.64 | 18.5 19.5 77.0 | 23031 |
| 690 | 4.40, 0.68 | 6.99, 0.22 | -32.84, 17.91 | 12.9 20.4 85.4 | 17720 |
| 705 | 5.03, 0.31 | 7.39, 0.30 | -18.48, 5.89 | 14.7 21.4 87.5 | 13217 |
| 720 | 5.47, 0.27 | 7.93, 0.42 | -11.68, 2.84 | 16.1 22.7 88.1 | 10780 |
| 735 | 5.93, 0.46 | 8.71, 0.64 | -7.90, 1.67 | 17.5 24.5 87.8 | 9321 |
| 750 | 5.74, 1.44 | 9.92, 1.15 | -5.53, 1.12 | 17.8 27.0 86.7 | 8930 |
| 765 | 5.24, 0.55 | 11.62, 2.36 | -3.91, 0.78 | 15.5 30.5 85.4 | 7862 |
| 780 | 5.75, 0.35 | 15.28, 6.46 | -2.71, 0.58 | 17.0 37.6 83.0 | 8290 |
| 795 | 6.23, 0.48 | 5.24, 19.18 | -1.79, 0.47 | 18.4 49.3 78.3 | 13820 |
| 810 | 6.21, 0.89 | 1.03, 8.60 | -1.10, 0.42 | 18.6 37.4 69.5 | 10845 |
| 825 | 6.54, 0.76 | -2.35, 7.25 | -0.50, 0.35 | 19.4 45.3 55.1 | 10802 |
| 840 | 6.70, 1.06 | -1.20, 3.18 | -0.06, 0.37 | 20.0 35.4 26.9 | 7714 |
| 855 | 7.22, 0.79 | 0.66, 1.38 | 0.33, 0.27 | 21.1 9.4 7.5 | 3663 |
| 870 | 8.35, 1.08 | 2.19, 0.95 | 0.74, 0.24 | 23.9 5.6 1.0 | 2330 |
| 885 | 10.13, 2.19 | 3.47, 0.97 | 1.14, 0.29 | 27.9 10.1 0.5 | 2721 |
| 900 | 12.47, 6.87 | 4.90, 1.56 | 1.54, 0.56 | 35.2 15.6 2.3 | 5687 |
| 915 | 2.80, 12.14 | 6.49, 3.98 | 1.19, 0.87 | 41.8 23.7 3.5 | 12742 |
| 930 | 1.80, 5.95 | 1.76, 8.63 | 1.39, 0.56 | 28.6 36.2 1.9 | 14006 |
| 945 | 1.72, 6.13 | -1.47, 3.64 | 1.28, 0.74 | 29.4 37.9 2.7 | 13789 |
| 960 | 1.65, 6.16 | -0.23, 1.47 | 1.35, 0.39 | 29.6 22.1 1.2 | 10577 |
| 975 | -1.79, 3.74 | 0.83, 1.07 | 1.49, 0.23 | 40.7 5.9 1.2 | 9501 |
| 990 | -0.38, 1.33 | 0.92, 0.79 | 1.70, 0.13 | 25.5 3.4 1.8 | 5685 |
| 1005 | 0.71, 0.68 | 1.40, 0.38 | 1.87, 0.10 | 3.8 1.3 2.4 | 2371 |
| 1020 | 1.39, 0.42 | 1.78, 0.24 | 2.01, 0.08 | 1.4 2.2 3.0 | 1255 |
| 1035 | 1.85, 0.29 | 2.07, 0.17 | 2.14, 0.07 | 2.6 3.3 3.5 | 821 |
| 1050 | 2.19, 0.21 | 2.28, 0.13 | 2.24, 0.06 | 3.8 4.2 4.0 | 598 |
| 1065 | 2.44, 0.17 | 2.45, 0.11 | 2.34, 0.05 | 4.9 4.9 4.4 | 464 |
| 1080 | 2.65, 0.13 | 2.59, 0.09 | 2.42, 0.05 | 5.7 5.5 4.7 | 376 |
| 1095 | 2.81, 0.11 | 2.71, 0.08 | 2.50, 0.04 | 6.4 6.0 5.1 | 313 |
| 1110 | 2.95, 0.09 | 2.82, 0.07 | 2.57, 0.04 | 7.0 6.4 5.4 | 267 |
| 1125 | 3.06, 0.08 | 2.91, 0.06 | 2.64, 0.04 | 7.4 6.8 5.7 | 232 |
| 1140 | 3.16, 0.07 | 2.98, 0.05 | 2.70, 0.03 | 7.8 7.1 5.9 | 204 |
| 1155 | 3.25, 0.06 | 3.05, 0.04 | 2.75, 0.03 | 8.2 7.4 6.2 | 181 |

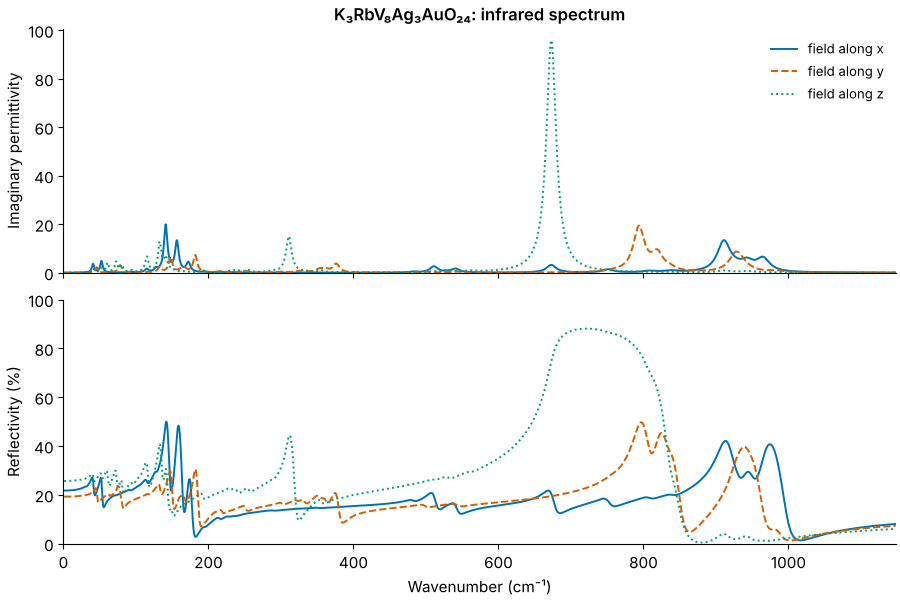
The imaginary permittivity (top) and the reflectivity at normal incidence (bottom) of ordering F1-1 (C2), for light polarised along each Cartesian axis. Each line has an assumed width of 3 cm⁻¹ plus 2% of its frequency.

Without damping, the widest bands of negative permittivity are 965–997 cm⁻¹ along x; 837–853 cm⁻¹ along y; 673–807 cm⁻¹ along z. The widest bands were found on a grid that stops at some weak modes' narrow breaks and steps over others; with no break under 0.5 cm⁻¹ ending one, the widest is 949–965 cm⁻¹ along y and 673–835 cm⁻¹ along z; only bands with an end that moves by over 3% are named, and only for this ordering.

## Error bars

The whole strength is 28996 ± 1481 km/mol per formula unit. Worked out again, it changes by 1480.4 with the Born charges raised by the program's estimate of their error. With the field's response in HSE06 instead it is 31073 km/mol per formula unit, which the error bar leaves out.

The error bars are numerical, and rounded up. They leave out the functional's own error, which is usually the larger, and all effects of temperature.

## Limits

Widths are assumed. Overtones, combinations, free carriers and the shifts that a powder's grains cause are left out.
